# Powder patterns and thermal motion: Ho2Re3H18, polymorph S1

DFT here is VASP in r²SCAN+rVV10.

The nominal charges in Ho2Re3H18 are Ho +3, Re +4 and H -1.

The phonons here are calculated in the learned interatomic potential that was used for the structure search.

A powder pattern is how a laboratory would recognise the phase. The lines' places follow from the cell by Bragg's law, λ = 2d sin θ, and their strengths from the structure factor F = Σ f·exp(−2π² g·U·g)·exp(2πi g·r), summed over the atoms. Here g is the reciprocal vector of length 1/d, r an atom's place, U its tensor of mean square displacements, and f its scattering strength. For X-rays f starts at the atomic number and falls with sin θ/λ, and for neutrons it's a fixed length, which doesn't grow with the atomic number. Both come from standard tables for neutral, natural atoms. The wavelength is set to λ = 1.5406 Å (copper Kα₁) throughout.

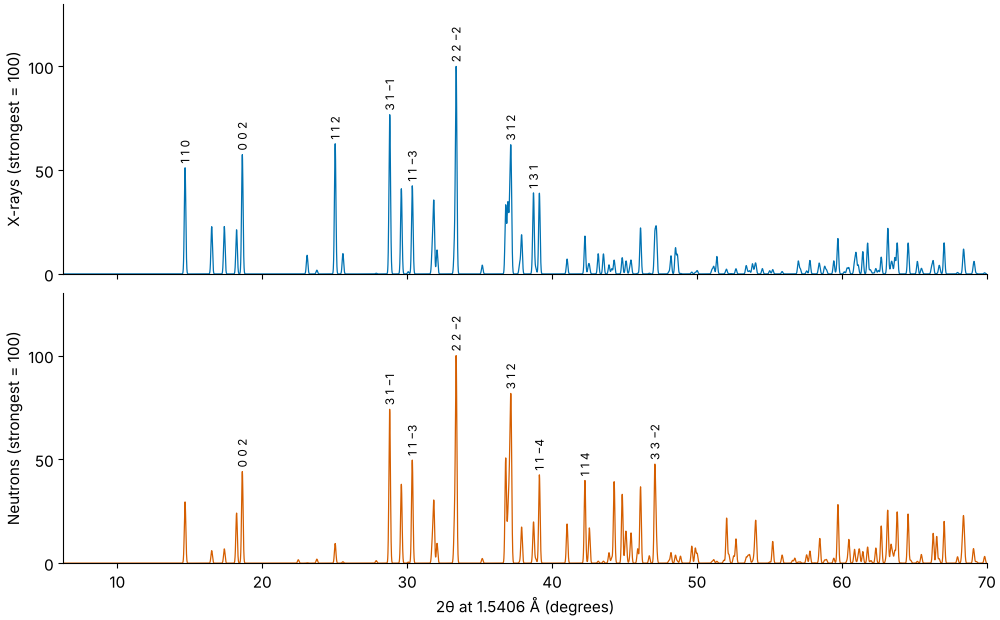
The calculated powder pattern of S1, for X-rays (top) and neutrons (bottom). Lines are given a full width of 0.12°, and some strong peaks are labelled, in the conventional cell of S1, by the reflection that adds the most at their top.

## Polymorph S1

DFT's static cell, in C2/c, has a = 10.302, b = 7.412 and c = 9.580 Å, with α = 90.0°, β = 100.5° and γ = 90.0°. The thermal strain comes from the learned potential's phonons in twelve strained cells. To first order it is the elastic compliance times Σ E·γ/V, where E is a mode's energy with its zero-point part, γ its Grüneisen tensor and V the volume. At 300 K that gives 0.66%, 0.92% and 1.08% along a, b and c. The cell then has a = 10.370, b = 7.481 and c = 9.684 Å, with α = 90.0°, β = 100.5° and γ = 90.0°, which is 2.7% larger in volume. The fractional coordinates are left as DFT's.

### Thermal motion

An atom of mass m has U = Σ E·e·e*/(m·ω²), averaged over the mesh's wave vectors and summed over the branches, where E is a mode's energy with its zero-point part and e the atom's part of its eigenvector. These come from the learned potential's harmonic phonons, on a mesh of 8×8×6. A finite mesh misses a little of the longest waves' motion. At 300 K the distinct sites have the following, in Å², with B = 8π²U for the mean.

| Element and Wyckoff letter | x | y | z | Least U | Middle | Greatest | Mean U | B |
| --- | --- | --- | --- | --- | --- | --- | --- | --- |
| H f | 0.9196 | 0.0422 | 0.9392 | 0.0147 | 0.0197 | 0.0323 | 0.0222 | 1.75 |
| H f | 0.5523 | 0.2995 | 0.8663 | 0.0127 | 0.0231 | 0.0293 | 0.0217 | 1.71 |
| H f | 0.1888 | 0.0361 | 0.7656 | 0.0124 | 0.0192 | 0.0349 | 0.0222 | 1.75 |
| H f | 0.2088 | 0.1212 | 0.4433 | 0.0137 | 0.0341 | 0.0393 | 0.0290 | 2.29 |
| H f | 0.3675 | 0.0116 | 0.6695 | 0.0139 | 0.0287 | 0.0489 | 0.0305 | 2.41 |
| H f | 0.5634 | 0.2332 | 0.4095 | 0.0158 | 0.0190 | 0.0429 | 0.0259 | 2.04 |
| H f | 0.3668 | 0.1817 | 0.3135 | 0.0150 | 0.0320 | 0.0362 | 0.0277 | 2.19 |
| H f | 0.4742 | 0.9864 | 0.3908 | 0.0146 | 0.0290 | 0.0466 | 0.0300 | 2.37 |
| H f | 0.2223 | 0.8803 | 0.4816 | 0.0130 | 0.0225 | 0.0379 | 0.0244 | 1.93 |
| Ho f | 0.3353 | 0.7420 | 0.3207 | 0.0053 | 0.0087 | 0.0105 | 0.0082 | 0.65 |
| Re e | 0.5000 | 0.1064 | 0.2500 | 0.0045 | 0.0059 | 0.0084 | 0.0063 | 0.50 |
| Re f | 0.0870 | 0.9784 | 0.3844 | 0.0040 | 0.0050 | 0.0057 | 0.0049 | 0.39 |

| T (K) | Mean U of H | Mean U of Ho | Mean U of Re |
| --- | --- | --- | --- |
| 0 | 0.0188 | 0.0013 | 0.0009 |
| 100 | 0.0201 | 0.0029 | 0.0020 |
| 200 | 0.0226 | 0.0055 | 0.0036 |
| 300 | 0.0260 | 0.0082 | 0.0053 |
| 400 | 0.0299 | 0.0109 | 0.0071 |
| 600 | 0.0388 | 0.0163 | 0.0106 |
| 900 | 0.0536 | 0.0244 | 0.0159 |

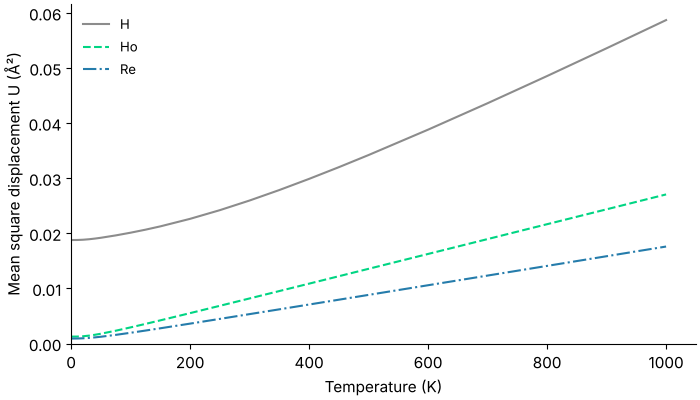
The harmonic mean square displacement along one direction in S1, averaged over directions and over each element's atoms. What remains at 0 K is zero-point motion.

### The strongest X-ray line, worked through

For 2 2 −2, d = 2.6820 Å, so 2θ = 33.38° and sin θ/λ = 0.1864 per Å. Each element's sum is over its atoms in the calculated cell of 46, and holds their phases and thermal factors.

| Element | f (electrons) | Sum, real part | Imaginary part |
| --- | --- | --- | --- |
| H | 0.61 | 5.193 | 0.000 |
| Ho | 56.71 | −3.835 | 0.000 |
| Re | 64.34 | −3.604 | 0.000 |

Adding f times each sum gives |F| = 446.2 electrons. The line's strength is |F|² times the number of equivalent reflections, 4, times the Lorentz and polarisation factor (1 + cos²2θ)/(sin²θ·cos θ) = 21.5. Neutrons have the same form without the factor 1 + cos²2θ.

### Lines

From 2θ = 3.1° to 70°, 140 distinct reflections reach 1% of the strongest for X-rays or for neutrons. Reflections that overlap are listed apart.

| h k l | d (Å) | 2θ (°) | Equivalents | X-ray F (electrons) | X-ray strength (strongest = 100) | Neutron F (fm) | Neutron strength (strongest = 100) |
| --- | --- | --- | --- | --- | --- | --- | --- |
| 1 1 0 | 6.0312 | 14.68 | 4 | 136.0 | 51.7 | 20.6 | 30.0 |
| 1 1 −1 | 5.3640 | 16.51 | 4 | 102.3 | 23.0 | 10.5 | 6.1 |
| 2 0 0 | 5.0975 | 17.38 | 2 | 152.9 | 23.1 | 16.6 | 7.0 |
| 1 1 1 | 4.8626 | 18.23 | 4 | 109.5 | 21.5 | 23.1 | 24.5 |
| 0 0 2 | 4.7602 | 18.63 | 2 | 260.2 | 58.1 | 45.1 | 44.8 |
| 1 1 −2 | 3.9502 | 22.49 | 4 | 0.4 | 0.0 | 7.4 | 1.7 |
| 2 0 −2 | 3.8478 | 23.10 | 2 | 128.7 | 9.1 | 3.6 | 0.2 |
| 0 2 0 | 3.7404 | 23.77 | 2 | 59.6 | 1.8 | 11.9 | 2.0 |
| 1 1 2 | 3.5542 | 25.03 | 4 | 261.4 | 63.4 | 19.7 | 9.6 |
| 0 2 1 | 3.4813 | 25.57 | 4 | 105.8 | 9.9 | 5.3 | 0.7 |
| 2 0 2 | 3.1994 | 27.86 | 2 | 30.4 | 0.3 | 11.0 | 1.2 |
| 3 1 −1 | 3.0981 | 28.79 | 4 | 313.3 | 67.8 | 62.9 | 75.3 |
| 3 1 0 | 3.0940 | 28.83 | 4 | 135.2 | 12.6 | 0.1 | 0.0 |
| 2 2 0 | 3.0156 | 29.60 | 4 | 252.5 | 41.5 | 46.2 | 38.6 |
| 2 2 −1 | 2.9688 | 30.08 | 4 | 41.5 | 1.1 | 5.4 | 0.5 |
| 1 1 −3 | 2.9427 | 30.35 | 4 | 224.7 | 31.2 | 48.4 | 40.3 |
| 0 2 2 | 2.9411 | 30.37 | 4 | 141.2 | 12.3 | 24.8 | 10.6 |
| 3 1 −2 | 2.8174 | 31.73 | 4 | 146.8 | 12.1 | 25.1 | 10.0 |
| 3 1 1 | 2.8083 | 31.84 | 4 | 248.9 | 34.5 | 43.4 | 29.6 |
| 2 2 1 | 2.7893 | 32.06 | 4 | 146.0 | 11.7 | 25.0 | 9.7 |
| 1 1 3 | 2.6910 | 33.27 | 4 | 164.8 | 13.7 | 36.6 | 19.4 |
| 2 2 −2 | 2.6820 | 33.38 | 4 | 446.2 | 100.0 | 83.3 | 100.0 |
| 4 0 0 | 2.5487 | 35.18 | 2 | 138.5 | 4.3 | 18.6 | 2.3 |
| 4 0 −2 | 2.4403 | 36.80 | 2 | 403.2 | 33.0 | 92.2 | 51.2 |
| 2 2 2 | 2.4313 | 36.94 | 4 | 276.4 | 30.7 | 36.5 | 15.9 |
| 3 1 −3 | 2.4265 | 37.02 | 4 | 152.5 | 9.3 | 42.1 | 21.1 |
| 1 3 0 | 2.4222 | 37.09 | 4 | 228.5 | 20.8 | 45.6 | 24.7 |
| 0 2 3 | 2.4198 | 37.12 | 4 | 178.0 | 12.6 | 34.9 | 14.5 |
| 3 1 2 | 2.4168 | 37.17 | 4 | 340.5 | 46.0 | 73.5 | 63.9 |
| 0 0 4 | 2.3801 | 37.77 | 2 | 162.6 | 5.1 | 10.0 | 0.6 |
| 1 3 −1 | 2.3722 | 37.90 | 4 | 223.1 | 18.9 | 39.3 | 17.7 |
| 2 0 −4 | 2.3258 | 38.68 | 2 | 208.6 | 7.9 | 19.1 | 2.0 |
| 1 3 1 | 2.3234 | 38.72 | 4 | 304.0 | 33.5 | 41.2 | 18.7 |
| 2 2 −3 | 2.3147 | 38.88 | 4 | 89.4 | 2.9 | 13.6 | 2.0 |
| 1 1 −4 | 2.3006 | 39.12 | 4 | 333.1 | 39.3 | 63.3 | 43.2 |
| 1 3 −2 | 2.1977 | 41.04 | 4 | 151.0 | 7.3 | 44.0 | 19.2 |
| 1 1 4 | 2.1364 | 42.27 | 4 | 248.7 | 18.5 | 65.6 | 40.5 |
| 4 2 −1 | 2.1254 | 42.50 | 4 | 99.9 | 2.9 | 7.1 | 0.5 |
| 1 3 2 | 2.1218 | 42.57 | 4 | 112.0 | 3.7 | 42.9 | 17.1 |
| 4 0 2 | 2.0933 | 43.18 | 2 | 263.2 | 9.9 | 14.6 | 1.0 |
| 2 2 3 | 2.0767 | 43.55 | 4 | 187.1 | 9.8 | 10.4 | 1.0 |
| 3 1 −4 | 2.0595 | 43.93 | 4 | 127.5 | 4.4 | 24.2 | 5.1 |
| 3 1 3 | 2.0512 | 44.11 | 4 | 96.1 | 2.5 | 16.8 | 2.5 |
| 4 2 −2 | 2.0438 | 44.28 | 4 | 158.4 | 6.7 | 67.9 | 39.9 |
| 2 0 4 | 2.0196 | 44.84 | 2 | 246.4 | 7.9 | 89.2 | 33.7 |
| 3 3 −1 | 2.0115 | 45.03 | 4 | 15.5 | 0.1 | 16.9 | 2.4 |
| 3 3 0 | 2.0104 | 45.06 | 4 | 62.9 | 1.0 | 23.6 | 4.7 |
| 0 2 4 | 2.0080 | 45.12 | 4 | 149.1 | 5.7 | 37.6 | 11.8 |
| 5 1 −1 | 1.9976 | 45.36 | 4 | 96.4 | 2.4 | 13.8 | 1.6 |
| 4 2 1 | 1.9939 | 45.45 | 4 | 156.5 | 6.2 | 41.8 | 14.4 |
| 2 2 −4 | 1.9751 | 45.91 | 4 | 35.7 | 0.3 | 29.4 | 7.0 |
| 5 1 0 | 1.9672 | 46.10 | 4 | 293.3 | 21.1 | 65.3 | 34.4 |
| 1 3 −3 | 1.9671 | 46.11 | 4 | 73.6 | 1.3 | 19.1 | 2.9 |
| 5 1 −2 | 1.9431 | 46.71 | 4 | 39.2 | 0.4 | 21.4 | 3.6 |
| 3 3 −2 | 1.9283 | 47.09 | 4 | 274.4 | 17.6 | 75.7 | 44.6 |
| 3 3 1 | 1.9254 | 47.17 | 4 | 139.8 | 4.6 | 34.4 | 9.2 |
| 4 0 −4 | 1.9239 | 47.20 | 2 | 385.9 | 17.3 | 38.1 | 5.6 |
| 4 2 −3 | 1.8915 | 48.06 | 4 | 66.8 | 1.0 | 13.1 | 1.3 |
| 1 3 3 | 1.8863 | 48.20 | 4 | 199.4 | 8.8 | 26.3 | 5.2 |
| 1 1 −5 | 1.8749 | 48.52 | 4 | 238.5 | 12.4 | 22.9 | 3.9 |
| 0 4 0 | 1.8702 | 48.65 | 2 | 289.4 | 9.1 | 16.7 | 1.0 |
| 5 1 1 | 1.8625 | 48.86 | 4 | 37.0 | 0.3 | 21.6 | 3.4 |
| 0 4 1 | 1.8351 | 49.64 | 4 | 66.1 | 0.9 | 34.2 | 8.3 |
| 4 2 2 | 1.8267 | 49.88 | 4 | 59.8 | 0.7 | 32.1 | 7.3 |
| 5 1 −3 | 1.8222 | 50.01 | 4 | 89.4 | 1.6 | 25.5 | 4.6 |
| 3 3 −3 | 1.7880 | 51.04 | 4 | 104.1 | 2.1 | 10.6 | 0.8 |
| 3 3 2 | 1.7841 | 51.16 | 4 | 136.4 | 3.6 | 15.8 | 1.7 |
| 2 2 4 | 1.7771 | 51.37 | 4 | 210.7 | 8.5 | 11.6 | 0.9 |
| 1 1 5 | 1.7618 | 51.85 | 4 | 0.6 | 0.0 | 14.5 | 1.4 |
| 2 4 0 | 1.7557 | 52.05 | 4 | 97.3 | 1.8 | 57.8 | 22.0 |
| 3 1 4 | 1.7509 | 52.20 | 4 | 21.6 | 0.1 | 25.1 | 4.1 |
| 0 4 2 | 1.7407 | 52.53 | 4 | 1.5 | 0.0 | 23.1 | 3.5 |
| 1 3 −4 | 1.7358 | 52.69 | 4 | 118.3 | 2.5 | 42.8 | 11.8 |
| 5 1 2 | 1.7144 | 53.40 | 4 | 151.4 | 4.0 | 21.2 | 2.8 |
| 4 2 −4 | 1.7108 | 53.52 | 4 | 70.5 | 0.9 | 22.9 | 3.3 |
| 2 4 1 | 1.7076 | 53.63 | 4 | 92.5 | 1.5 | 24.9 | 3.9 |
| 6 0 −2 | 1.7018 | 53.83 | 2 | 237.4 | 4.9 | 13.7 | 0.6 |
| 6 0 0 | 1.6992 | 53.92 | 2 | 76.3 | 0.5 | 23.2 | 1.7 |
| 0 2 5 | 1.6969 | 54.00 | 4 | 120.4 | 2.5 | 33.2 | 6.8 |
| 2 2 −5 | 1.6949 | 54.06 | 4 | 154.1 | 4.1 | 53.4 | 17.6 |
| 2 4 −2 | 1.6820 | 54.51 | 4 | 124.8 | 2.6 | 2.8 | 0.0 |
| 5 1 −4 | 1.6677 | 55.02 | 4 | 98.3 | 1.6 | 10.2 | 0.6 |
| 1 3 4 | 1.6619 | 55.23 | 4 | 114.4 | 2.1 | 42.1 | 10.6 |
| 4 2 3 | 1.6441 | 55.88 | 4 | 85.9 | 1.2 | 25.9 | 4.0 |
| 3 3 −4 | 1.6249 | 56.59 | 4 | 4.2 | 0.0 | 15.2 | 1.3 |
| 3 3 3 | 1.6209 | 56.75 | 4 | 16.0 | 0.0 | 20.7 | 2.4 |
| 2 4 2 | 1.6146 | 56.99 | 4 | 203.0 | 6.2 | 9.7 | 0.5 |
| 0 4 3 | 1.6112 | 57.12 | 4 | 131.3 | 2.6 | 10.6 | 0.6 |
| 4 0 4 | 1.5997 | 57.57 | 2 | 137.7 | 1.4 | 36.5 | 3.7 |
| 5 3 −1 | 1.5940 | 57.79 | 4 | 211.8 | 6.6 | 32.6 | 5.9 |
| 5 3 0 | 1.5785 | 58.42 | 4 | 150.9 | 3.3 | 3.9 | 0.1 |
| 1 1 −6 | 1.5771 | 58.48 | 4 | 127.0 | 2.3 | 46.6 | 11.9 |
| 6 2 −1 | 1.5689 | 58.81 | 4 | 160.8 | 3.7 | 16.4 | 1.5 |
| 5 3 −2 | 1.5659 | 58.93 | 4 | 117.8 | 1.9 | 18.0 | 1.7 |
| 5 1 3 | 1.5538 | 59.44 | 4 | 215.2 | 6.4 | 21.3 | 2.4 |
| 6 2 −2 | 1.5490 | 59.64 | 4 | 104.2 | 1.5 | 8.4 | 0.4 |
| 6 2 0 | 1.5470 | 59.73 | 4 | 351.8 | 16.9 | 73.4 | 28.6 |
| 2 2 5 | 1.5367 | 60.17 | 4 | 88.0 | 1.0 | 0.3 | 0.0 |
| 4 2 −5 | 1.5324 | 60.36 | 4 | 143.7 | 2.8 | 14.8 | 1.1 |
| 1 3 −5 | 1.5296 | 60.48 | 4 | 149.3 | 3.0 | 47.1 | 11.6 |
| 6 0 −4 | 1.5207 | 60.87 | 2 | 286.6 | 5.4 | 50.9 | 6.7 |
| 3 1 −6 | 1.5183 | 60.98 | 4 | 274.6 | 9.8 | 9.3 | 0.4 |
| 6 0 2 | 1.5149 | 61.12 | 2 | 255.6 | 4.2 | 32.8 | 2.7 |
| 3 1 5 | 1.5130 | 61.21 | 4 | 18.0 | 0.0 | 34.7 | 6.2 |
| 4 4 0 | 1.5078 | 61.44 | 4 | 291.0 | 10.8 | 32.3 | 5.3 |
| 5 3 −3 | 1.5005 | 61.77 | 4 | 344.6 | 15.0 | 39.6 | 7.9 |
| 2 4 3 | 1.4969 | 61.94 | 4 | 118.5 | 1.8 | 9.4 | 0.4 |
| 1 1 6 | 1.4952 | 62.02 | 4 | 80.2 | 0.8 | 14.7 | 1.1 |
| 6 2 1 | 1.4883 | 62.34 | 4 | 145.8 | 2.6 | 38.6 | 7.4 |
| 4 4 −2 | 1.4844 | 62.52 | 4 | 118.0 | 1.7 | 3.2 | 0.0 |
| 1 5 0 | 1.4803 | 62.71 | 4 | 258.6 | 8.2 | 60.8 | 18.2 |
| 4 0 −6 | 1.4733 | 63.04 | 2 | 49.0 | 0.1 | 28.4 | 2.0 |
| 2 2 −6 | 1.4713 | 63.14 | 4 | 112.7 | 1.5 | 33.8 | 5.6 |
| 4 2 4 | 1.4708 | 63.16 | 4 | 291.7 | 10.2 | 62.4 | 19.0 |
| 0 4 4 | 1.4705 | 63.18 | 4 | 299.0 | 10.8 | 19.1 | 1.8 |
| 1 3 5 | 1.4663 | 63.38 | 4 | 159.2 | 3.0 | 41.2 | 8.2 |
| 4 4 1 | 1.4650 | 63.45 | 4 | 179.6 | 3.8 | 17.1 | 1.4 |
| 3 3 −5 | 1.4638 | 63.50 | 4 | 119.5 | 1.7 | 29.1 | 4.1 |
| 0 2 6 | 1.4607 | 63.65 | 4 | 243.3 | 7.0 | 34.3 | 5.7 |
| 3 3 4 | 1.4599 | 63.69 | 4 | 96.7 | 1.1 | 10.8 | 0.6 |
| 2 4 −4 | 1.4574 | 63.81 | 4 | 333.7 | 13.1 | 67.5 | 21.9 |
| 1 5 1 | 1.4569 | 63.84 | 4 | 136.7 | 2.2 | 27.6 | 3.7 |
| 7 1 −2 | 1.4423 | 64.56 | 4 | 187.6 | 4.0 | 61.3 | 17.7 |
| 2 0 6 | 1.4420 | 64.58 | 2 | 441.5 | 11.2 | 52.6 | 6.5 |
| 5 3 2 | 1.4386 | 64.75 | 4 | 1.4 | 0.0 | 17.2 | 1.4 |
| 7 1 0 | 1.4296 | 65.21 | 4 | 233.1 | 6.1 | 13.7 | 0.9 |
| 1 5 −2 | 1.4243 | 65.48 | 4 | 148.9 | 2.5 | 30.1 | 4.2 |
| 5 3 −4 | 1.4107 | 66.19 | 4 | 172.8 | 3.2 | 5.1 | 0.1 |
| 6 2 −4 | 1.4087 | 66.30 | 4 | 237.0 | 6.1 | 56.6 | 14.6 |
| 6 2 2 | 1.4041 | 66.54 | 4 | 19.5 | 0.0 | 53.8 | 13.1 |
| 7 1 −3 | 1.4010 | 66.71 | 4 | 180.2 | 3.5 | 21.8 | 2.2 |
| 5 1 4 | 1.3999 | 66.77 | 4 | 109.8 | 1.3 | 2.7 | 0.0 |
| 4 4 2 | 1.3946 | 67.05 | 4 | 378.2 | 15.2 | 67.5 | 20.4 |
| 7 1 1 | 1.3779 | 67.98 | 4 | 83.3 | 0.7 | 26.6 | 3.1 |
| 2 4 4 | 1.3722 | 68.30 | 4 | 24.8 | 0.1 | 36.7 | 5.9 |
| 4 2 −6 | 1.3708 | 68.38 | 4 | 305.4 | 9.5 | 63.3 | 17.5 |
| 3 5 −1 | 1.3697 | 68.44 | 4 | 216.3 | 4.7 | 44.4 | 8.6 |
| 1 1 −7 | 1.3587 | 69.08 | 4 | 162.6 | 2.6 | 39.0 | 6.6 |
| 5 1 −6 | 1.3576 | 69.14 | 4 | 212.5 | 4.5 | 15.5 | 1.0 |
| 2 2 6 | 1.3455 | 69.85 | 4 | 75.7 | 0.6 | 27.8 | 3.3 |

## Limits

As a test, six supercells were drawn from the harmonic phonons' own distribution of displacements, with zero-point motion. This is the rms force that the harmonic constants miss in them, as a share of the whole, at the first of 100, 300 and 600 K where it passes 40%. A large share need not shift an element's mean frequency much.

| T (K) | All atoms of S1 | H | Ho | Re |
| --- | --- | --- | --- | --- |
| 100 | 35% | 34% | 43% | 35% |
| 600 | 41% | 41% | 51% | 39% |

Texture, absorption, anomalous scattering and diffuse scattering are left out. In S1 41% of the rms force at 600 K isn't harmonic, so its values at that temperature and above are rough. For Ho in S1 43% of the rms force isn't harmonic at 100 K, so that element's motion is rough from there. No separate long-range electric term is added to the phonons, so the splitting of longitudinal from transverse optical modes is missing at Γ and rough near it. Ordinary hydrogen gives neutrons a large incoherent background, and the deuteride's strengths would differ.
